# Growing a film: the amorphous limit and substrates: Ba2Ge3Br16, polymorph S1

The nominal charges in Ba2Ge3Br16 are Ba +2, Ge +4 and Br -1.

Five copies of S1, of 126 atoms each, were melted in the learned potential at 2000 K, which is superheated and no melting point, and held there for 8 ps. Each liquid was relaxed as it stood, and also cooled from 1500 to 400 K at 34.4 K/ps and then relaxed.

To melt it, the crystal was expanded and heated in steps. The slowest element's mean square displacement in each step, as the median of the five, and then in each held liquid over its second half:
```
1200 K  2.03 Å²
1600 K  3.90 Å²
2000 K  5.37 Å²
in the liquids: 8.6 7.9 9.6 10.5 8.3 Å²
```

Energies in meV/atom at 0 K. Strongest Bragg peak (S1 has 0.80; above 0.5 not counted as a glass). Share of the nominal anions bonded to another one.
```
melt  quench   E - E(S1)  V/V(S1)  Bragg peak  paired anions
   1  at once      +42.0     1.02        0.21           0.03
   2  at once      +72.0     1.07        0.17           0.06
   3  at once      +85.0     1.09        0.11           0.06
   4  at once      +72.0     1.06        0.11           0.08
   5  at once      +36.1     1.05        0.16           0.00
   1  cooled       +48.6     1.08        0.12           0.03
   2  cooled       +53.4     1.08        0.12           0.03
   3  cooled       +44.6     1.05        0.21           0.03
   4  cooled       +74.0     1.05        0.11           0.09
   5  cooled       +39.8     1.09        0.14           0.00
at once: 5 glasses, lowest +36.1, mean +61.4, standard deviation 21.2
cooled: 5 glasses, lowest +39.8, mean +52.1, standard deviation 13.2
```

The samples are small and were cooled in picoseconds, so a real amorphous film would lie lower, and the limit is an upper bound. The standard deviation is between melts, and leaves out the error of the potential. Only lattices were compared, with nothing calculated of the interface or of reactions at it. Matches in large cells often arise by chance.

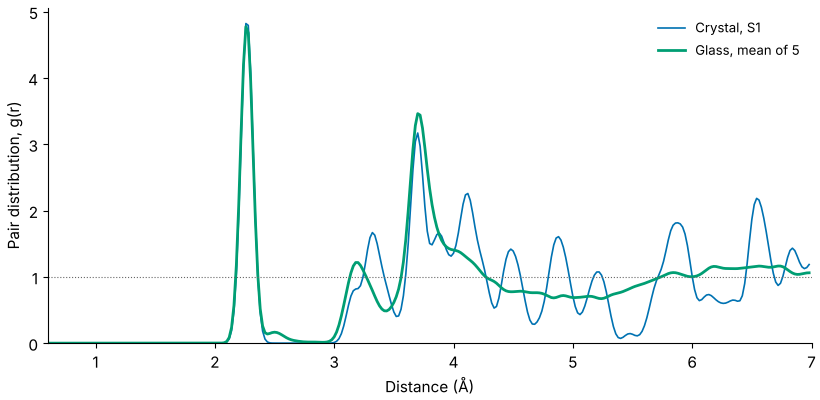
The pair distribution of all atoms in S1 and in the cooled glasses, broadened by 0.05 Å.

Each close polymorph's matches follow. Planes are indexed in the conventional cell on the first line, and a positive strain stretches the film.

```
S1: P1, a b c 8.233 8.304 22.267, angles 95.3 99.0 90.0, from DFT
substrate  face        film plane  cells, film:substrate  area (Å²)  film's strains (%)
InP        (0 0 1)     (0 0 1)                       1:4       69.3  +1.12 +0.25
MgO        (0 0 1)     (0 0 1)                       1:8       70.1  +1.71 +0.83
LiF        (0 0 1)     (0 0 1)                       1:9       71.2  +2.48 +1.60
MgAl2O4    (0 0 1)     (0 0 1)                       1:2       65.0  -2.05 -2.89
substrates that match: 4 of 29
```

```
S2: P2_1, a b c 8.462 9.856 18.696, angles 90.0 96.0 90.0, from DFT
substrate  face        film plane  cells, film:substrate  area (Å²)  film's strains (%)
Pt         (1 1 1)     (0 0 1)                      1:12       80.2  -1.51 -2.37
Au         (1 1 1)     (0 0 1)                      1:12       87.5  +2.86 +1.97
substrates that match: 2 of 29
```

```
S4: P1, a b c 8.428 9.881 19.021, angles 82.1 82.5 89.6, from DFT
substrate  face        film plane  cells, film:substrate  area (Å²)  film's strains (%)
Pt         (1 1 1)     (0 0 1)                      1:12       80.2  -1.05 -2.68
substrates that match: 1 of 29
```

```
S7: P-1, a b c 9.839 9.958 17.742, angles 89.3 84.0 60.8, from DFT
substrate  face        film plane  cells, film:substrate  area (Å²)  film's strains (%)
MgAl2O4    (1 1 1)     (0 0 1)                       1:3       84.5  +0.44 -1.63
Pt         (1 1 1)     (0 0 1)                      1:13       86.9  +1.86 -0.25
Au         (1 1 1)     (0 0 1)                      1:12       87.5  +2.21 +0.10
Cu         (1 1 1)     (0 0 1)                      1:16       87.8  +2.42 +0.30
KTaO3      (1 1 1)     (0 0 1)                       1:3       82.4  -0.81 -2.86
CaF2       (1 1 1)     (0 0 1)                       1:7       88.8  +2.98 +0.85
substrates that match: 6 of 29
```

```
S5: P1, a b c 8.319 10.030 19.078, angles 82.3 81.5 89.9, from DFT
substrates that match: 0 of 29
```

```
S56: P1, a b c 8.435 9.726 20.085, angles 102.8 94.6 90.7, from DFT
substrate  face        film plane  cells, film:substrate  area (Å²)  film's strains (%)
Pt         (1 1 1)     (0 0 1)                      1:12       80.2  -0.53 -1.72
Al2O3      (0 0 0 1)   (0 0 1)                       1:4       78.1  -1.82 -2.99
substrates that match: 2 of 29
```

```
S32: P1, a b c 8.230 9.920 20.300, angles 80.8 79.5 90.0, from DFT
substrate  face        film plane  cells, film:substrate  area (Å²)  film's strains (%)
Pt         (1 1 1)     (0 0 1)                      1:12       80.2  +1.26 -2.99
substrates that match: 1 of 29
```

```
S6: P1, a b c 8.263 10.025 19.192, angles 78.2 86.1 89.2, from DFT
substrates that match: 0 of 29
```

```
S81: P1, a b c 8.289 9.850 19.823, angles 80.8 85.9 88.8, from DFT
substrate  face        film plane  cells, film:substrate  area (Å²)  film's strains (%)
Pt         (1 1 1)     (0 0 1)                      1:12       80.2  +0.92 -2.65
substrates that match: 1 of 29
```

```
S3: P1, a b c 7.979 9.902 19.812, angles 97.1 101.5 90.0, from DFT
substrates that match: 0 of 29
```

```
S8: Pc, a b c 18.317 9.791 8.723, angles 90.0 95.3 90.0, from DFT
substrate  face        film plane  cells, film:substrate  area (Å²)  film's strains (%)
Au         (1 1 1)     (1 0 0)                      1:12       87.5  +2.65 -0.21
Cu         (1 1 1)     (1 0 0)                      1:16       87.8  +2.87 -0.01
substrates that match: 2 of 29
```

```
S167: P1, a b c 8.303 9.696 20.240, angles 100.5 92.0 90.2, from DFT
substrate  face        film plane  cells, film:substrate  area (Å²)  film's strains (%)
Pt         (1 1 1)     (0 0 1)                      1:12       80.2  +0.41 -0.79
Al2O3      (0 0 0 1)   (0 0 1)                       1:4       78.1  -0.89 -2.07
substrates that match: 2 of 29
```

Those substrates' conventional cells, in Å, as relaxed in r²SCAN+rVV10:
```
InP      F-43m     5.887 5.887 5.887
MgO      Fm-3m     4.187 4.187 4.187
LiF      Fm-3m     3.977 3.977 3.977
MgAl2O4  Fd-3m     8.064 8.064 8.064
Pt       Fm-3m     3.929 3.929 3.929
Au       Fm-3m     4.103 4.103 4.103
Cu       Fm-3m     3.561 3.561 3.561
KTaO3    Pm-3m     3.982 3.982 3.982
CaF2     Fm-3m     5.413 5.413 5.413
Al2O3    R-3c      4.750 4.750 12.962
```
